# Powder patterns and thermal motion: SiMo3H22, polymorph S2

DFT here is VASP in r²SCAN+rVV10.

The nominal charges in SiMo3H22 are Si +4, Mo +6 and H -1.

The phonons here are calculated in the learned interatomic potential that was used for the structure search.

A powder pattern is how a laboratory would recognise the phase. The lines' places follow from the cell by Bragg's law, λ = 2d sin θ, and their strengths from the structure factor F = Σ f·exp(−2π² g·U·g)·exp(2πi g·r), summed over the atoms. Here g is the reciprocal vector of length 1/d, r an atom's place, U its tensor of mean square displacements, and f its scattering strength. For X-rays f starts at the atomic number and falls with sin θ/λ, and for neutrons it's a fixed length, which doesn't grow with the atomic number. Both come from standard tables for neutral, natural atoms. The wavelength is set to λ = 1.5406 Å (copper Kα₁) throughout.

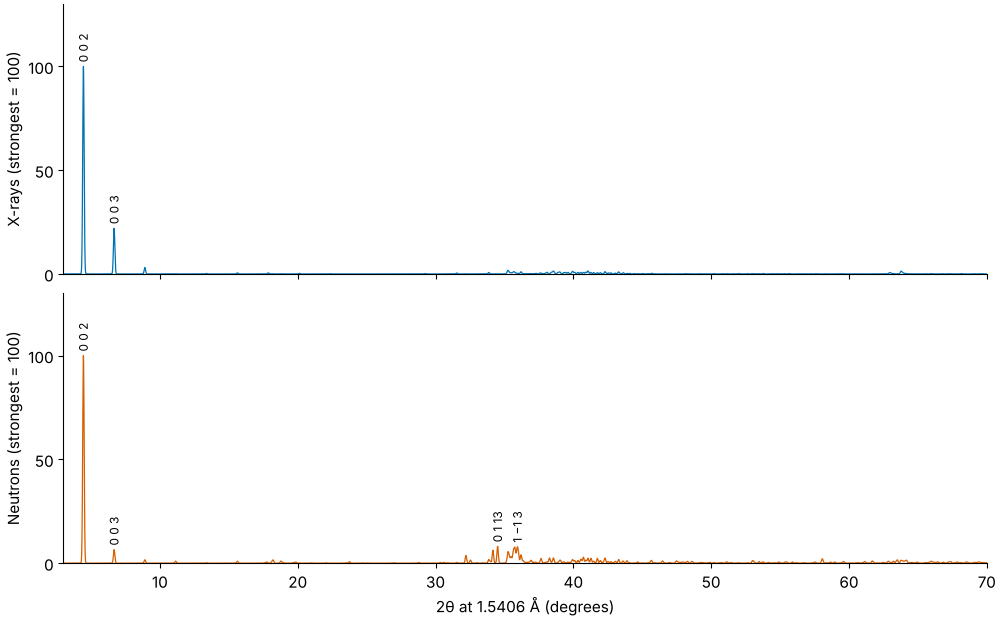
The calculated powder pattern of S2, for X-rays (top) and neutrons (bottom). Lines are given a full width of 0.12°, and some strong peaks are labelled, in the conventional cell of S2, by the reflection that adds the most at their top.

## Polymorph S2

DFT's static cell, in P1, has a = 2.952, b = 5.033 and c = 39.684 Å, with α = 90.6°, β = 90.9° and γ = 90.0°. No thermal expansion could be calculated for it, so that cell is used, and a warm sample's lines would shift.

Its harmonic phonons in the learned potential aren't all real as interpolated, so no thermal factors are applied, and the lines at high angles are too strong.

### The strongest X-ray line, worked through

For 0 0 2, d = 19.8379 Å, so 2θ = 4.45° and sin θ/λ = 0.0252 per Å. Each element's sum is over its atoms in the calculated cell of 52, and holds their phases.

| Element | f (electrons) | Sum, real part | Imaginary part |
| --- | --- | --- | --- |
| H | 0.99 | −5.134 | 0.189 |
| Si | 13.85 | 0.488 | −0.002 |
| Mo | 41.71 | 4.972 | −0.019 |

Adding f times each sum gives |F| = 209.0 electrons. The line's strength is |F|² times the number of equivalent reflections, 2, times the Lorentz and polarisation factor (1 + cos²2θ)/(sin²θ·cos θ) = 1323.5. Neutrons have the same form without the factor 1 + cos²2θ.

### Lines

From 2θ = 3.1° to 70°, 43 distinct reflections reach 1% of the strongest for X-rays or for neutrons. Reflections that overlap are listed apart.

| h k l | d (Å) | 2θ (°) | Equivalents | X-ray F (electrons) | X-ray strength (strongest = 100) | Neutron F (fm) | Neutron strength (strongest = 100) |
| --- | --- | --- | --- | --- | --- | --- | --- |
| 0 0 2 | 19.8379 | 4.45 | 2 | 209.0 | 100.0 | 54.6 | 100.0 |
| 0 0 3 | 13.2253 | 6.68 | 2 | 147.3 | 22.0 | 20.9 | 6.5 |
| 0 0 4 | 9.9189 | 8.91 | 2 | 74.3 | 3.1 | 13.9 | 1.6 |
| 0 1 2 | 4.8660 | 18.22 | 2 | 22.4 | 0.1 | 26.4 | 1.4 |
| 0 1 −3 | 4.7210 | 18.78 | 2 | 22.7 | 0.1 | 23.0 | 1.0 |
| 0 1 −12 | 2.7772 | 32.21 | 2 | 39.8 | 0.1 | 73.7 | 3.7 |
| 0 1 12 | 2.7498 | 32.54 | 2 | 36.7 | 0.1 | 46.3 | 1.4 |
| 0 0 15 | 2.6451 | 33.86 | 2 | 140.7 | 0.7 | 52.6 | 1.7 |
| 0 1 −13 | 2.6223 | 34.17 | 2 | 9.7 | 0.0 | 100.9 | 6.2 |
| 0 1 13 | 2.5973 | 34.50 | 2 | 4.7 | 0.0 | 115.8 | 8.1 |
| 1 1 0 | 2.5458 | 35.22 | 2 | 112.0 | 0.4 | 49.7 | 1.4 |
| −1 1 1 | 2.5425 | 35.27 | 2 | 106.5 | 0.4 | 65.6 | 2.5 |
| 1 1 1 | 2.5374 | 35.35 | 2 | 98.2 | 0.3 | 67.8 | 2.6 |
| −1 1 2 | 2.5284 | 35.48 | 2 | 86.3 | 0.2 | 66.5 | 2.5 |
| 0 2 0 | 2.5166 | 35.65 | 2 | 121.5 | 0.5 | 93.1 | 4.9 |
| 0 2 1 | 2.5098 | 35.75 | 2 | 105.5 | 0.4 | 63.8 | 2.3 |
| 1 1 −3 | 2.5091 | 35.76 | 2 | 61.0 | 0.1 | 86.3 | 4.2 |
| −1 1 3 | 2.5045 | 35.83 | 2 | 71.6 | 0.2 | 43.9 | 1.1 |
| 0 2 −2 | 2.4999 | 35.89 | 2 | 85.3 | 0.2 | 73.0 | 3.0 |
| 1 −1 3 | 2.4963 | 35.95 | 2 | 49.6 | 0.1 | 90.8 | 4.6 |
| 0 2 2 | 2.4932 | 35.99 | 2 | 73.9 | 0.2 | 51.0 | 1.4 |
| 1 1 3 | 2.4908 | 36.03 | 2 | 51.4 | 0.1 | 61.7 | 2.1 |
| 0 0 16 | 2.4797 | 36.20 | 2 | 173.5 | 0.9 | 69.3 | 2.6 |
| −1 1 5 | 2.4308 | 36.95 | 2 | 61.9 | 0.1 | 45.7 | 1.1 |
| 1 0 −10 | 2.3871 | 37.65 | 2 | 16.5 | 0.0 | 63.0 | 2.0 |
| 1 0 10 | 2.3496 | 38.28 | 2 | 20.0 | 0.0 | 65.1 | 2.1 |
| 0 0 17 | 2.3339 | 38.54 | 2 | 194.8 | 1.0 | 67.1 | 2.2 |
| 1 −1 8 | 2.2571 | 39.91 | 2 | 175.9 | 0.8 | 47.5 | 1.0 |
| 0 2 −8 | 2.2540 | 39.97 | 2 | 170.7 | 0.7 | 46.7 | 1.0 |
| 1 1 8 | 2.2469 | 40.10 | 2 | 177.1 | 0.8 | 52.2 | 1.2 |
| 0 2 8 | 2.2345 | 40.33 | 2 | 174.4 | 0.7 | 50.6 | 1.2 |
| 1 1 −9 | 2.2237 | 40.54 | 2 | 178.5 | 0.8 | 60.9 | 1.7 |
| −1 1 9 | 2.2134 | 40.73 | 2 | 176.4 | 0.7 | 75.9 | 2.6 |
| 0 0 18 | 2.2042 | 40.91 | 2 | 196.5 | 0.9 | 57.6 | 1.5 |
| 1 −1 9 | 2.1966 | 41.06 | 2 | 177.5 | 0.7 | 57.2 | 1.4 |
| 1 1 9 | 2.1860 | 41.27 | 2 | 175.0 | 0.7 | 63.6 | 1.8 |
| 1 1 −10 | 2.1621 | 41.74 | 2 | 167.3 | 0.6 | 73.7 | 2.3 |
| −1 1 10 | 2.1516 | 41.96 | 2 | 165.9 | 0.6 | 55.2 | 1.3 |
| 1 −1 10 | 2.1344 | 42.31 | 2 | 157.8 | 0.5 | 62.8 | 1.6 |
| 0 0 19 | 2.0882 | 43.29 | 2 | 175.0 | 0.6 | 51.9 | 1.1 |
| −1 2 10 | 1.7265 | 53.00 | 2 | 18.8 | 0.0 | 63.4 | 1.1 |
| 0 0 25 | 1.5870 | 58.07 | 2 | 59.2 | 0.0 | 87.2 | 1.9 |
| 0 3 13 | 1.4636 | 63.51 | 2 | 10.8 | 0.0 | 70.6 | 1.1 |

## Limits

Texture, absorption, anomalous scattering and diffuse scattering are left out. The peaks' angles have no error bar, since the learned potential's relaxed structure is too far from DFT's for their lines to be compared. No thermal factors or expansion could be calculated for S2, since too many of its interpolated phonons in the learned potential are imaginary. Ordinary hydrogen gives neutrons a large incoherent background, and the deuteride's strengths would differ.
